# The statistical mechanics of Sr2Eu2MnMo12Pb7O36 (part 1 of 2)

The nominal charges in Sr2Eu2MnMo12Pb7O36 are Sr +2, Eu +2, Mn +2, Mo +4, Pb +2 and O -2. This works out the orderings within each of its polymorphs, which polymorph is lowest at each temperature, and whether it would split into other compounds. These energies come from a learned interatomic potential, not from DFT, and are for static structures at zero pressure. Heights are in meV per atom above the lowest state that the search found. A structure is given by its space group, its conventional cell in Å and degrees, and one atom of each site, with its Wyckoff position and fractional coordinates. Wave vectors and meshes refer to the primitive cell that was calculated, which isn't always the one printed. An atom's neighbours are those within 1.2 times the distance of its nearest, with each distance scaled by the two atoms' covalent radii, and any within the sum of those radii.

## Exchanges

The energy in eV to exchange two atoms and relax, from the cheapest to the dearest exchange tried:
In S1, in a cell of 60 atoms: Mn with Sr, 0.98 to 1.14; Mn with Mo, 1.70 to 3.45; Mn with Eu, 0.30 to 0.91; Mn with Pb, 0.70 to 1.68; Sr with Mo, 2.77 to 5.07; Sr with Eu, 0.26 to 0.44; Sr with Pb, 0.17 to 0.62; Mo with Eu, 2.47 to 4.67; Mo with Pb, 3.77 to 5.85; Eu with Pb, 0.89 to 1.40.
In S6, in a cell of 60 atoms: Mn with Sr, 0.90 to 1.21; Mn with Mo, 2.67 to 3.98; Mn with Eu, 0.77 to 1.23; Mn with Pb, 0.34 to 1.20; Sr with Mo, 2.65 to 5.65; Sr with Eu, 0.32 to 0.91; Sr with Pb, 0.71 to 1.13; Mo with Eu, 2.69 to 4.39; Mo with Pb, 3.26 to 6.65; Eu with Pb, 1.11 to 2.16.
In S31, in a cell of 60 atoms: Mn with Sr, 0.27 to 0.32; Mn with Mo, 2.36 to 2.88; Mn with Eu, 0.18 to 0.47; Mn with Pb, 0.00 to 0.09; Sr with Mo, 4.12 to 5.96; Sr with Eu, 0.00 to 0.01; Sr with Pb, 0.01 to 0.19; Mo with Eu, 3.90 to 5.28; Mo with Pb, 4.29 to 5.55; Eu with Pb, 0.04 to 0.37.
In S1399, in a cell of 60 atoms: Mn with Sr, 0.24 to 0.28; Mn with Mo, 0.32 to 1.14; Mn with Eu, 0.20 to 0.26; Mn with Pb, 0.00 to 0.21; Sr with Mo, 4.92 to 5.35; Sr with Eu, -0.03 to 0.00; Sr with Pb, 0.04 to 0.10; Mo with Eu, 3.10 to 3.89; Mo with Pb, 2.71 to 4.53; Eu with Pb, 0.01 to 0.06.

## Framework F1

Framework F1 was taken from state S1. In its cell of 60 atoms, Mn, Sr, Eu and Pb share sites, which gives 23760 arrangements. With the shared sites taken as alike it has space group P1, and 1 symmetry operations map the cell on itself. 1684 distinct ones were relaxed. A lattice cluster expansion proposed most of them, by importance sampling, but every energy is the potential's own.

At 300 K, kT = 0.02585 eV. For F1, the 10 largest terms g exp(−ΔE/kT), with ΔE in eV for the cell of 60 atoms above its lowest ordering, and g the number of arrangements that an ordering stands for:
1 × exp(−0.0000/0.02585) = 1
1 × exp(−0.1733/0.02585) = 0.001225
2.434 × exp(−0.2213/0.02585) = 0.0004656
1 × exp(−0.2152/0.02585) = 0.0002429
1 × exp(−0.2485/0.02585) = 6.7e-05
2.134 × exp(−0.2732/0.02585) = 5.496e-05
1 × exp(−0.2614/0.02585) = 4.058e-05
1 × exp(−0.2678/0.02585) = 3.166e-05
1 × exp(−0.3105/0.02585) = 6.079e-06
1 × exp(−0.3284/0.02585) = 3.037e-06
The other 1674 orderings add 4.972e-06.
Z = 1.002, so F = −kT ln Z = -0.0001 eV for the cell, or 0.00 meV/atom. The mean ΔE is 0.0004 eV, so S = ln Z + ⟨ΔE⟩/kT = 0.002 + 0.016 = 0.018 k for the cell, against ln 23760 = 10.076 k for a random arrangement.

At 900 K, kT = 0.07756 eV. For F1, the 10 largest terms g exp(−ΔE/kT), with ΔE in eV for the cell of 60 atoms above its lowest ordering, and g the number of arrangements that an ordering stands for:
1 × exp(−0.0000/0.07756) = 1
2.434 × exp(−0.2213/0.07756) = 0.1403
1 × exp(−0.1733/0.07756) = 0.107
2.134 × exp(−0.2732/0.07756) = 0.06303
1 × exp(−0.2152/0.07756) = 0.0624
1 × exp(−0.2485/0.07756) = 0.04061
1 × exp(−0.2614/0.07756) = 0.03436
1 × exp(−0.2678/0.07756) = 0.03163
1 × exp(−0.3105/0.07756) = 0.01825
1 × exp(−0.3284/0.07756) = 0.01448
The other 1674 orderings add 0.1059.
Z = 1.618, so F = −kT ln Z = -0.0373 eV for the cell, or -0.62 meV/atom. The mean ΔE is 0.1043 eV, so S = ln Z + ⟨ΔE⟩/kT = 0.481 + 1.345 = 1.826 k for the cell, against ln 23760 = 10.076 k for a random arrangement.

For F1 against temperature: the mean energy and the free energy of the arrangements (meV/atom above the lowest state, without vibrations), their entropy and heat capacity (k per atom), the lowest ordering's share, and the Warren–Cowley parameters of nearest shared sites (Mn-Sr, Mn-Eu, Mn-Pb, Sr-Eu, Sr-Pb, Eu-Pb), which are negative where unlike neighbours are commoner than by chance. Where the atoms' sizes differ much, that shell can miss the longer bonds, and since the parameters are normalised by the overall composition they can then pass their usual bounds. An ordering's symmetry copies count as arrangements here. A random arrangement's entropy is 0.168 k per atom.
100 K: E 0.0, F 0.0, S 0.000, C 0.000, lowest 100%, α 1.00 -5.00 1.00 1.00 0.14 1.00
200 K: E 0.0, F 0.0, S 0.000, C 0.000, lowest 100%, α 1.00 -5.00 1.00 1.00 0.14 1.00
300 K: E 0.0, F 0.0, S 0.000, C 0.002, lowest 100%, α 1.00 -5.00 1.00 1.00 0.14 1.00
450 K: E +0.1, F 0.0, S 0.003, C 0.015, lowest 97%, α 0.99 -4.99 1.00 0.99 0.12 1.00
600 K: E +0.4, F -0.1, S 0.010, C 0.035, lowest 89%, α 0.95 -4.95 1.00 0.95 0.08 0.99; 4.0% rests on samples worth 2 independent ones
750 K: E +1.0, F -0.3, S 0.020, C 0.052, lowest 76%, α 0.86 -4.86 1.00 0.86 0.02 0.98; 8.6% rests on samples worth 2 independent ones
900 K: E +1.7, F -0.6, S 0.030, C 0.063, lowest 62%, α 0.75 -4.74 1.00 0.75 -0.04 0.96; 14% rests on samples worth 2 independent ones
1050 K: E +2.6, F -1.1, S 0.041, C 0.071, lowest 49%, α 0.64 -4.60 0.99 0.64 -0.07 0.94; 18% rests on samples worth 2 independent ones
1200 K: E +3.6, F -1.7, S 0.051, C 0.078, lowest 38%, α 0.53 -4.45 0.98 0.53 -0.09 0.91; 22% rests on samples worth 3 independent ones
1500 K: E +5.7, F -3.2, S 0.069, C 0.089, lowest 22%, α 0.35 -4.12 0.93 0.34 -0.10 0.85; 30% rests on samples worth 6 independent ones
1800 K: E +8.1, F -5.2, S 0.086, C 0.094, lowest 13%, α 0.21 -3.75 0.87 0.20 -0.10 0.77; 38% rests on samples worth 15 independent ones

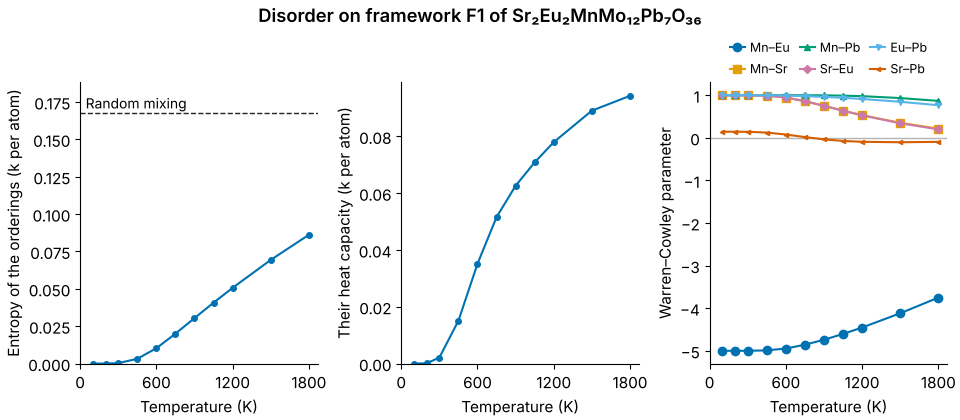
The orderings of framework F1 in equilibrium, without vibrations. Their entropy is 0.000 k per atom at 300 K and 0.030 at 900 K, against 0.168 for random mixing. A negative Warren–Cowley parameter means that unlike neighbours are commoner than by chance.

The lowest ordering of F1:
P1; a 7.674, b 9.029, c 12.441, α 75.6, β 86.0, γ 66.8
Sr 0.425 0.844 0.839
Sr 0.442 0.490 0.835
Eu 0.557 0.191 0.160
Eu 0.590 0.822 0.149
Mn 0.491 0.514 0.241
Mo 0.632 0.200 0.442
Mo 0.169 0.543 0.053
Mo 0.354 0.125 0.533
Mo 0.886 0.801 0.964
Mo 0.632 0.925 0.435
Mo 0.167 0.187 0.036
Mo 0.363 0.750 0.561
Mo 0.861 0.450 0.962
Mo 0.634 0.552 0.464
Mo 0.151 0.845 0.048
Mo 0.357 0.473 0.562
Mo 0.888 0.146 0.959
Pb 0.000 0.016 0.665
Pb 0.528 0.141 0.817
Pb 0.968 0.323 0.310
Pb 0.854 0.722 0.699
Pb 0.174 0.947 0.298
Pb 0.003 0.355 0.684
Pb 0.005 0.656 0.343
O 0.706 0.270 0.285
O 0.313 0.430 0.189
O 0.234 0.104 0.688
O 0.734 0.891 0.812
O 0.691 0.342 0.019
O 0.189 0.358 0.505
O 0.332 0.975 0.997
O 0.827 0.981 0.484
O 0.533 0.207 0.595
O 0.044 0.278 0.879
O 0.435 0.155 0.369
O 0.010 0.054 0.118
O 0.718 0.915 0.284
O 0.342 0.069 0.180
O 0.266 0.765 0.705
O 0.717 0.577 0.823
O 0.702 0.012 0.016
O 0.197 0.013 0.506
O 0.338 0.650 0.986
O 0.803 0.661 0.486
O 0.542 0.873 0.594
O 0.037 0.943 0.887
O 0.460 0.798 0.405
O 0.983 0.724 0.128
O 0.730 0.576 0.297
O 0.327 0.755 0.193
O 0.256 0.433 0.702
O 0.737 0.243 0.816
O 0.711 0.680 0.016
O 0.170 0.697 0.506
O 0.332 0.319 0.000
O 0.805 0.317 0.487
O 0.558 0.520 0.631
O 0.033 0.600 0.905
O 0.455 0.465 0.409
O 0.009 0.386 0.104
Sr has 8 O at 2.45–2.89 Å; Eu has 7 or 8 O at 2.27–2.68 Å; Mn has 5 O at 1.99–2.31 Å; Mo has 6 O at 1.86–2.22 Å; Pb has 2 to 5 O at 2.14–2.68 Å (uncounted ones from 2.65); Mo–Mo contacts of 2.50–2.67 Å.
Volume 12.78 Å³/atom. Energy 0.0 meV/atom.

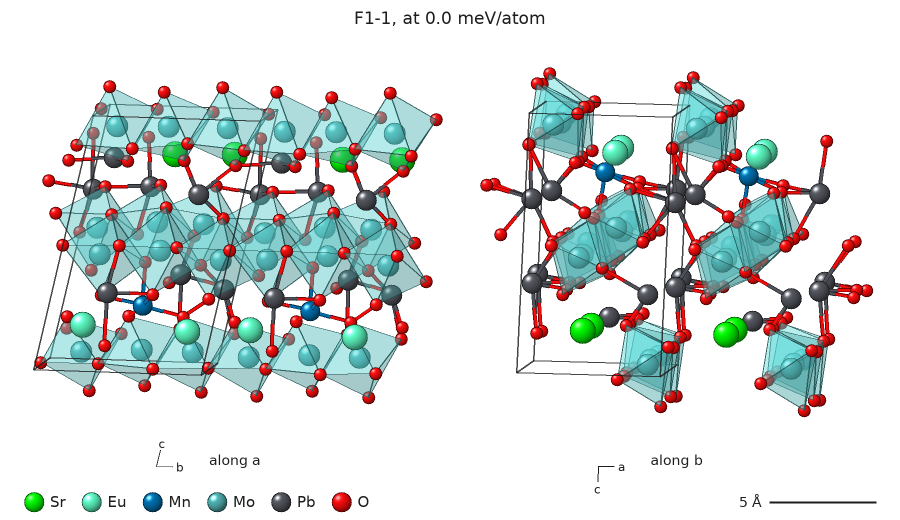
F1-1, at 0.0 meV/atom, seen along a (left) and along b (right), with its conventional cell outlined. Polyhedra are drawn round Mo, and the bonds of Sr and Eu are left out.

The special quasirandom structure of F1, relaxed:
P1; a 7.676, b 9.089, c 12.366, α 75.8, β 86.6, γ 66.8
Sr 0.429 0.494 0.830
Sr 0.952 0.045 0.677
Eu 0.563 0.176 0.166
Eu 0.908 0.709 0.683
Mn 0.509 0.508 0.244
Mo 0.631 0.195 0.452
Mo 0.176 0.535 0.053
Mo 0.348 0.121 0.538
Mo 0.890 0.806 0.958
Mo 0.630 0.921 0.447
Mo 0.168 0.186 0.034
Mo 0.345 0.759 0.564
Mo 0.864 0.455 0.953
Mo 0.627 0.553 0.472
Mo 0.171 0.819 0.047
Mo 0.349 0.478 0.559
Mo 0.873 0.173 0.949
Pb 0.475 0.822 0.833
Pb 0.587 0.820 0.140
Pb 0.512 0.138 0.824
Pb 0.975 0.308 0.331
Pb 0.176 0.944 0.295
Pb 0.009 0.355 0.676
Pb 0.987 0.659 0.339
O 0.714 0.256 0.296
O 0.336 0.425 0.183
O 0.232 0.110 0.689
O 0.751 0.905 0.800
O 0.691 0.345 0.018
O 0.186 0.359 0.503
O 0.333 0.973 0.995
O 0.817 0.975 0.515
O 0.522 0.215 0.601
O 0.047 0.285 0.874
O 0.440 0.149 0.373
O 0.014 0.045 0.099
O 0.738 0.917 0.303
O 0.327 0.079 0.182
O 0.222 0.768 0.699
O 0.727 0.570 0.814
O 0.707 0.028 0.003
O 0.185 0.023 0.503
O 0.348 0.644 0.981
O 0.799 0.659 0.500
O 0.523 0.873 0.602
O 0.039 0.953 0.898
O 0.458 0.799 0.409
O 0.993 0.713 0.125
O 0.741 0.560 0.313
O 0.317 0.745 0.193
O 0.231 0.453 0.699
O 0.744 0.239 0.807
O 0.706 0.684 0.996
O 0.159 0.701 0.500
O 0.338 0.309 0.999
O 0.802 0.311 0.502
O 0.538 0.530 0.635
O 0.038 0.596 0.901
O 0.458 0.463 0.410
O 0.014 0.386 0.100
Sr has 8 or 9 O at 2.46–2.92 Å; Eu has 8 or 9 O at 2.28–2.88 Å; Mn has 5 O at 2.03–2.26 Å; Mo has 6 O at 1.87–2.21 Å; Pb has 3 to 8 O at 2.18–2.88 Å (uncounted ones from 2.79); Mo–Mo contacts of 2.50–2.66 Å.
Volume 12.80 Å³/atom. Energy +21.1 meV/atom.

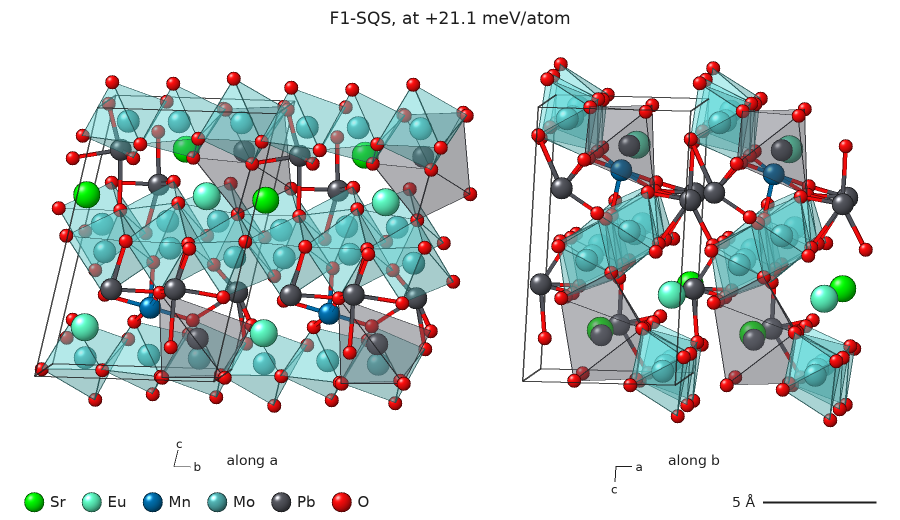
F1-SQS, at +21.1 meV/atom, seen along a (left) and along b (right), with its conventional cell outlined. Polyhedra are drawn round Mo and Pb where four to nine neighbours enclose it, and the bonds of Sr and Eu are left out.

## Framework F2

Framework F2 was taken from state S6. In its cell of 60 atoms, Mn, Sr, Eu and Pb share sites, which gives 23760 arrangements. With the shared sites taken as alike it has space group P1, and 1 symmetry operations map the cell on itself. 628 distinct ones were relaxed. A lattice cluster expansion proposed most of them, by importance sampling, but every energy is the potential's own. In 193 the atoms left the framework as they relaxed.

At 300 K, kT = 0.02585 eV. For F2, the 10 largest terms g exp(−ΔE/kT), with ΔE in eV for the cell of 60 atoms above its lowest ordering, and g the number of arrangements that an ordering stands for:
1 × exp(−0.0000/0.02585) = 1
1 × exp(−0.3204/0.02585) = 4.145e-06
1 × exp(−0.3382/0.02585) = 2.085e-06
1.571 × exp(−0.4478/0.02585) = 4.72e-08
1 × exp(−0.5017/0.02585) = 3.728e-09
1 × exp(−0.6682/0.02585) = 5.948e-12
1 × exp(−0.7138/0.02585) = 1.019e-12
1 × exp(−0.7237/0.02585) = 6.951e-13
1 × exp(−0.7281/0.02585) = 5.868e-13
1 × exp(−0.7335/0.02585) = 4.761e-13
The other 618 orderings add 7.718e-13.
Z = 1, so F = −kT ln Z = 0.0000 eV for the cell, or 0.00 meV/atom. The mean ΔE is 0.0000 eV, so S = ln Z + ⟨ΔE⟩/kT = 0.000 + 0.000 = 0.000 k for the cell, against ln 23760 = 10.076 k for a random arrangement.

At 900 K, kT = 0.07756 eV. For F2, the 10 largest terms g exp(−ΔE/kT), with ΔE in eV for the cell of 60 atoms above its lowest ordering, and g the number of arrangements that an ordering stands for:
1 × exp(−0.0000/0.07756) = 1
1 × exp(−0.3204/0.07756) = 0.01606
1 × exp(−0.3382/0.07756) = 0.01278
1.571 × exp(−0.4478/0.07756) = 0.004885
1 × exp(−0.5017/0.07756) = 0.001551
1 × exp(−0.6682/0.07756) = 0.0001812
2.505 × exp(−0.7811/0.07756) = 0.0001059
1 × exp(−0.7138/0.07756) = 0.0001006
1 × exp(−0.7237/0.07756) = 8.858e-05
1 × exp(−0.7281/0.07756) = 8.372e-05
The other 618 orderings add 0.0004206.
Z = 1.036, so F = −kT ln Z = -0.0028 eV for the cell, or -0.05 meV/atom. The mean ΔE is 0.0127 eV, so S = ln Z + ⟨ΔE⟩/kT = 0.036 + 0.164 = 0.200 k for the cell, against ln 23760 = 10.076 k for a random arrangement.

For F2 against temperature: the mean energy and the free energy of the arrangements (meV/atom above the lowest state, without vibrations), their entropy and heat capacity (k per atom), the lowest ordering's share, and the Warren–Cowley parameters of nearest shared sites (Mn-Sr, Mn-Eu, Mn-Pb, Sr-Eu, Sr-Pb, Eu-Pb), which are negative where unlike neighbours are commoner than by chance. Where the atoms' sizes differ much, that shell can miss the longer bonds, and since the parameters are normalised by the overall composition they can then pass their usual bounds. An ordering's symmetry copies count as arrangements here. A random arrangement's entropy is 0.168 k per atom.
100 K: E +2.7, F +2.7, S 0.000, C 0.000, lowest 100%, α 1.00 1.00 -0.71 -0.50 -0.29 1.00
200 K: E +2.7, F +2.7, S 0.000, C 0.000, lowest 100%, α 1.00 1.00 -0.71 -0.50 -0.29 1.00
300 K: E +2.7, F +2.7, S 0.000, C 0.000, lowest 100%, α 1.00 1.00 -0.71 -0.50 -0.29 1.00
450 K: E +2.7, F +2.7, S 0.000, C 0.001, lowest 100%, α 1.00 1.00 -0.71 -0.50 -0.28 1.00
600 K: E +2.7, F +2.7, S 0.000, C 0.003, lowest 100%, α 1.00 1.00 -0.71 -0.50 -0.28 1.00
750 K: E +2.7, F +2.6, S 0.002, C 0.007, lowest 99%, α 1.00 0.99 -0.71 -0.49 -0.28 0.99
900 K: E +2.9, F +2.6, S 0.003, C 0.013, lowest 97%, α 1.00 0.99 -0.71 -0.47 -0.27 0.98
1050 K: E +3.1, F +2.6, S 0.006, C 0.020, lowest 93%, α 1.00 0.97 -0.70 -0.44 -0.26 0.96; 1.1% rests on samples worth 1 independent ones
1200 K: E +3.4, F +2.5, S 0.009, C 0.029, lowest 89%, α 1.00 0.94 -0.68 -0.40 -0.24 0.94; 2.0% rests on samples worth 1 independent ones
1500 K: E +4.4, F +2.1, S 0.017, C 0.047, lowest 78%, α 0.99 0.88 -0.65 -0.31 -0.21 0.88; 4.8% rests on samples worth 2 independent ones
1800 K: E +5.8, F +1.5, S 0.028, C 0.066, lowest 65%, α 0.97 0.82 -0.60 -0.20 -0.17 0.82; 8.6% rests on samples worth 2 independent ones

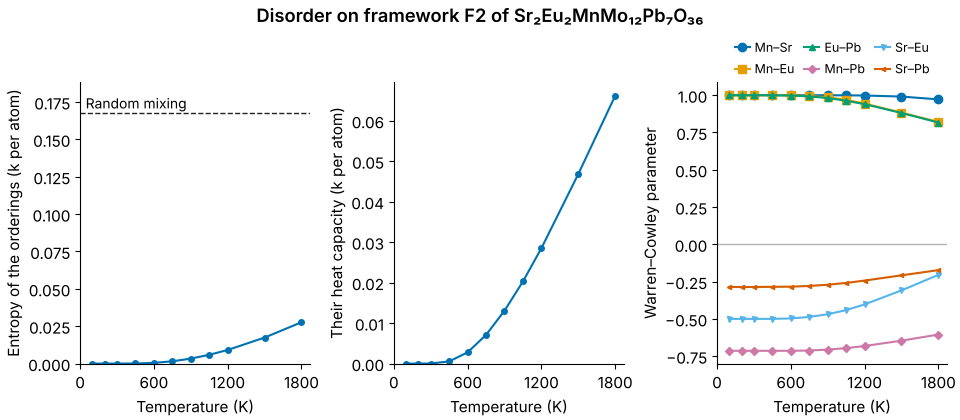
The orderings of framework F2 in equilibrium, without vibrations. Their entropy is 0.000 k per atom at 300 K and 0.003 at 900 K, against 0.168 for random mixing. A negative Warren–Cowley parameter means that unlike neighbours are commoner than by chance.

The lowest ordering of F2:
P1; a 8.295, b 8.773, c 12.525, α 72.7, β 89.2, γ 71.4
Sr 0.452 0.876 0.831
Sr 0.568 0.793 0.157
Eu 0.443 0.469 0.828
Eu 0.549 0.189 0.172
Mn 0.283 0.508 0.296
Mo 0.647 0.199 0.437
Mo 0.165 0.535 0.039
Mo 0.393 0.112 0.523
Mo 0.877 0.793 0.977
Mo 0.626 0.911 0.444
Mo 0.156 0.188 0.017
Mo 0.428 0.744 0.547
Mo 0.851 0.446 0.967
Mo 0.658 0.550 0.460
Mo 0.163 0.817 0.043
Mo 0.405 0.462 0.548
Mo 0.860 0.157 0.971
Pb 0.778 0.148 0.721
Pb 0.096 0.931 0.634
Pb 0.944 0.332 0.310
Pb 0.825 0.709 0.715
Pb 0.209 0.952 0.288
Pb 0.087 0.348 0.654
Pb 0.946 0.727 0.331
O 0.710 0.271 0.287
O 0.319 0.414 0.169
O 0.256 0.091 0.667
O 0.738 0.901 0.815
O 0.715 0.314 0.048
O 0.241 0.358 0.474
O 0.288 0.996 0.972
O 0.815 0.984 0.491
O 0.554 0.200 0.588
O 0.984 0.303 0.870
O 0.457 0.146 0.361
O 0.033 0.026 0.103
O 0.711 0.933 0.286
O 0.343 0.073 0.155
O 0.335 0.727 0.704
O 0.676 0.577 0.841
O 0.740 0.968 0.041
O 0.244 0.993 0.487
O 0.305 0.670 0.960
O 0.809 0.666 0.493
O 0.561 0.872 0.611
O 0.994 0.965 0.905
O 0.486 0.789 0.380
O 0.023 0.675 0.133
O 0.775 0.581 0.309
O 0.296 0.738 0.188
O 0.326 0.392 0.697
O 0.670 0.239 0.856
O 0.732 0.655 0.028
O 0.237 0.678 0.496
O 0.296 0.344 0.967
O 0.811 0.312 0.489
O 0.598 0.506 0.626
O 0.991 0.611 0.903
O 0.493 0.463 0.397
O 0.031 0.361 0.097
Sr has 7 O at 2.44–2.89 Å; Eu has 5 or 6 O at 2.22–2.45 Å; Mn has 4 O at 1.98–2.32 Å; Mo has 6 O at 1.89–2.21 Å; Pb has 3 or 4 O at 2.13–2.56 Å; Mo–Mo contacts of 2.49–2.73 Å.
Volume 13.69 Å³/atom. Energy +2.7 meV/atom.

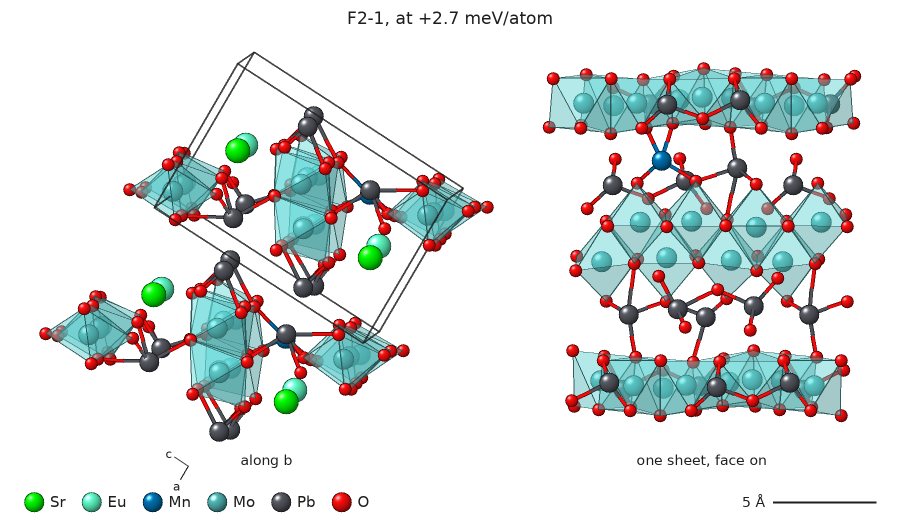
F2-1, at +2.7 meV/atom, seen along b (left) and as one sheet, face on (right), with its conventional cell outlined. Polyhedra are drawn round Mo, and the bonds of Sr and Eu are left out.

The special quasirandom structure of F2, relaxed:
P1; a 8.829, b 9.024, c 12.076, α 80.2, β 69.5, γ 79.2
Sr 0.857 0.805 0.304
Sr 0.257 0.214 0.694
Eu 0.416 0.508 0.841
Eu 0.385 0.829 0.310
Mn 0.708 0.799 0.780
Mo 0.654 0.628 0.571
Mo 0.593 0.147 0.972
Mo 0.607 0.421 0.461
Mo 0.759 0.894 0.027
Mo 0.376 0.621 0.569
Mo 0.235 0.135 0.990
Mo 0.254 0.432 0.438
Mo 0.403 0.868 0.028
Mo 0.026 0.639 0.546
Mo 0.879 0.147 0.969
Mo 0.978 0.429 0.434
Mo 0.124 0.864 0.026
Pb 0.823 0.230 0.685
Pb 0.657 0.551 0.131
Pb 0.008 0.492 0.880
Pb 0.254 0.492 0.139
Pb 0.537 0.180 0.301
Pb 0.934 0.190 0.267
Pb 0.090 0.866 0.735
O 0.592 0.672 0.731
O 0.610 0.306 0.843
O 0.696 0.348 0.291
O 0.699 0.754 0.186
O 0.329 0.751 0.936
O 0.805 0.280 0.480
O 0.008 0.244 0.056
O 0.511 0.784 0.508
O 0.777 0.567 0.404
O 0.193 0.965 0.139
O 0.517 0.449 0.641
O 0.128 0.044 0.895
O 0.258 0.654 0.738
O 0.251 0.331 0.860
O 0.369 0.379 0.276
O 0.402 0.697 0.151
O 0.981 0.787 0.940
O 0.440 0.272 0.486
O 0.672 0.253 0.064
O 0.188 0.771 0.517
O 0.436 0.570 0.399
O 0.881 0.983 0.107
O 0.189 0.479 0.608
O 0.803 0.035 0.866
O 0.940 0.706 0.717
O 0.949 0.285 0.823
O 0.046 0.381 0.272
O 0.063 0.708 0.142
O 0.654 0.773 0.957
O 0.120 0.269 0.494
O 0.351 0.241 0.052
O 0.839 0.770 0.520
O 0.116 0.606 0.367
O 0.523 0.981 0.108
O 0.858 0.483 0.605
O 0.465 0.038 0.892
Sr has 5 O at 2.32–2.64 Å; Eu has 5 or 6 O at 2.25–2.67 Å; Mn has 3 O at 1.95–2.00 Å; Mo has 6 O at 1.83–2.18 Å; Pb has 3 or 5 O at 2.15–2.65 Å (uncounted ones from 2.62); Mo–Mo contacts of 2.47–2.72 Å.
Volume 14.66 Å³/atom. Energy +47.3 meV/atom.

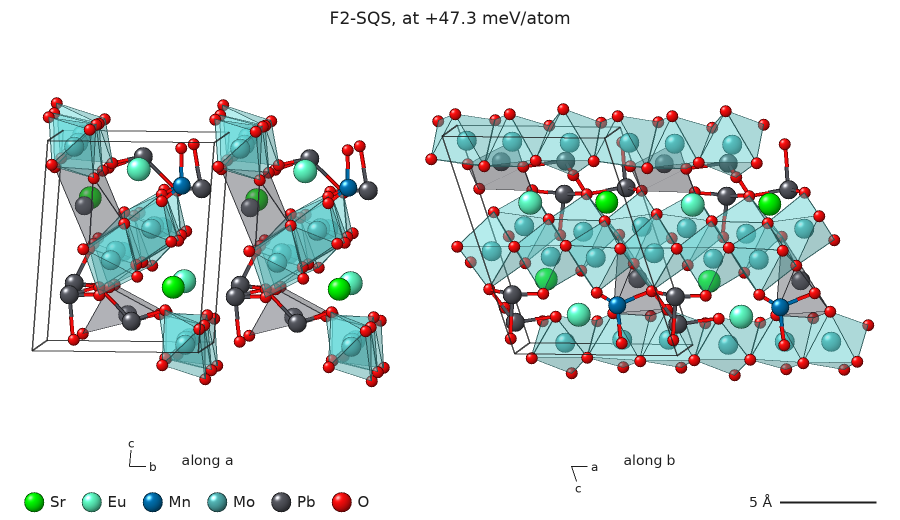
F2-SQS, at +47.3 meV/atom, seen along a (left) and along b (right), with its conventional cell outlined. Polyhedra are drawn round Mo and Pb where four to nine neighbours enclose it, and the bonds of Sr and Eu are left out.

## Framework F3

Framework F3 was taken from state S31. In its cell of 60 atoms, Mn, Sr, Eu and Pb share sites, which gives 23760 arrangements. With the shared sites taken as alike it has space group Imma, and 24 symmetry operations map the cell on itself. Symmetry leaves 1008 distinct ones, and all were relaxed.

At 300 K, kT = 0.02585 eV. For F3, the 10 largest terms g exp(−ΔE/kT), with ΔE in eV for the cell of 60 atoms above its lowest ordering, and g the number of arrangements that an ordering stands for:
24 × exp(−0.0000/0.02585) = 24
24 × exp(−0.0018/0.02585) = 22.39
24 × exp(−0.0043/0.02585) = 20.35
24 × exp(−0.0059/0.02585) = 19.12
24 × exp(−0.0063/0.02585) = 18.81
24 × exp(−0.0079/0.02585) = 17.67
24 × exp(−0.0124/0.02585) = 14.84
24 × exp(−0.0125/0.02585) = 14.81
24 × exp(−0.0157/0.02585) = 13.07
24 × exp(−0.0194/0.02585) = 11.31
The other 998 orderings add 350.
Z = 526.3, so F = −kT ln Z = -0.1620 eV for the cell, or -2.70 meV/atom. The mean ΔE is 0.0364 eV, so S = ln Z + ⟨ΔE⟩/kT = 6.266 + 1.408 = 7.674 k for the cell, against ln 23760 = 10.076 k for a random arrangement.

At 900 K, kT = 0.07756 eV. For F3, the 10 largest terms g exp(−ΔE/kT), with ΔE in eV for the cell of 60 atoms above its lowest ordering, and g the number of arrangements that an ordering stands for:
24 × exp(−0.0000/0.07756) = 24
24 × exp(−0.0018/0.07756) = 23.45
24 × exp(−0.0043/0.07756) = 22.72
24 × exp(−0.0059/0.07756) = 22.25
24 × exp(−0.0063/0.07756) = 22.13
24 × exp(−0.0079/0.07756) = 21.67
24 × exp(−0.0124/0.07756) = 20.45
24 × exp(−0.0125/0.07756) = 20.43
24 × exp(−0.0157/0.07756) = 19.6
24 × exp(−0.0194/0.07756) = 18.68
The other 998 orderings add 2434.
Z = 2649, so F = −kT ln Z = -0.6113 eV for the cell, or -10.19 meV/atom. The mean ΔE is 0.1119 eV, so S = ln Z + ⟨ΔE⟩/kT = 7.882 + 1.443 = 9.325 k for the cell, against ln 23760 = 10.076 k for a random arrangement.

For F3 against temperature: the mean energy and the free energy of the arrangements (meV/atom above the lowest state, without vibrations), their entropy and heat capacity (k per atom), the lowest ordering's share, and the Warren–Cowley parameters of nearest shared sites (Mn-Sr, Mn-Eu, Mn-Pb, Sr-Eu, Sr-Pb, Eu-Pb), which are negative where unlike neighbours are commoner than by chance. Where the atoms' sizes differ much, that shell can miss the longer bonds, and since the parameters are normalised by the overall composition they can then pass their usual bounds. An ordering's symmetry copies count as arrangements here. A random arrangement's entropy is 0.168 k per atom.
100 K: E +5.9, F +5.0, S 0.099, C 0.025, lowest 18%, α -1.63 -1.69 0.81 1.00 -0.34 -0.33
200 K: E +6.1, F +4.1, S 0.117, C 0.026, lowest 7.9%, α -1.35 -1.33 0.62 0.94 -0.35 -0.36
300 K: E +6.3, F +3.0, S 0.128, C 0.027, lowest 4.6%, α -1.18 -1.16 0.53 0.85 -0.34 -0.35
450 K: E +6.7, F +1.3, S 0.139, C 0.027, lowest 2.5%, α -1.01 -0.99 0.43 0.72 -0.31 -0.33
600 K: E +7.0, F -0.5, S 0.146, C 0.025, lowest 1.7%, α -0.88 -0.86 0.35 0.61 -0.28 -0.30
750 K: E +7.3, F -2.5, S 0.152, C 0.022, lowest 1.2%, α -0.77 -0.76 0.29 0.52 -0.26 -0.28
900 K: E +7.6, F -4.5, S 0.155, C 0.019, lowest 0.9%, α -0.69 -0.68 0.25 0.44 -0.24 -0.26
1050 K: E +7.8, F -6.5, S 0.158, C 0.016, lowest 0.7%, α -0.62 -0.61 0.21 0.38 -0.22 -0.24
1200 K: E +8.0, F -8.5, S 0.160, C 0.013, lowest 0.6%, α -0.56 -0.56 0.18 0.33 -0.21 -0.23
1500 K: E +8.3, F -12.7, S 0.163, C 0.010, lowest 0.5%, α -0.47 -0.47 0.13 0.25 -0.19 -0.21
1800 K: E +8.5, F -16.9, S 0.164, C 0.007, lowest 0.4%, α -0.41 -0.41 0.09 0.20 -0.17 -0.19

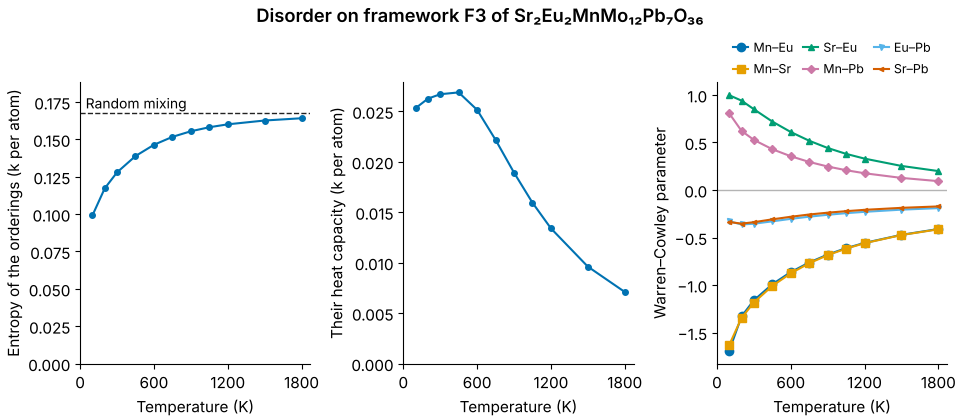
The orderings of framework F3 in equilibrium, without vibrations. Their entropy is 0.128 k per atom at 300 K and 0.155 at 900 K, against 0.168 for random mixing. A negative Warren–Cowley parameter means that unlike neighbours are commoner than by chance.

The lowest ordering of F3:
P1; a 5.799, b 11.187, c 13.048, α 115.0, β 102.7, γ 90.3
Sr 0.987 0.641 0.999
Sr 0.832 0.193 0.665
Eu 0.329 0.696 0.671
Eu 0.499 0.133 0.999
Mn 0.486 0.822 0.000
Mo 0.084 0.192 0.167
Mo 0.242 0.362 0.501
Mo 0.073 0.972 0.162
Mo 0.249 0.140 0.497
Mo 0.403 0.527 0.833
Mo 0.577 0.693 0.167
Mo 0.421 0.308 0.834
Mo 0.586 0.473 0.166
Mo 0.754 0.862 0.501
Mo 0.923 0.026 0.832
Mo 0.746 0.642 0.500
Mo 0.909 0.811 0.838
Pb 0.174 0.519 0.326
Pb 0.185 0.816 0.343
Pb 0.643 0.016 0.318
Pb 0.318 0.984 0.667
Pb 0.985 0.348 0.999
Pb 0.652 0.316 0.342
Pb 0.842 0.484 0.666
O 0.474 0.744 0.482
O 0.672 0.936 0.867
O 0.689 0.436 0.856
O 0.833 0.577 0.142
O 0.351 0.343 0.191
O 0.786 0.829 0.135
O 0.831 0.325 0.145
O 0.995 0.509 0.522
O 0.068 0.132 0.000
O 0.117 0.289 0.333
O 0.117 0.041 0.330
O 0.389 0.209 0.666
O 0.804 0.065 0.131
O 0.994 0.257 0.523
O 0.026 0.760 0.525
O 0.173 0.901 0.809
O 0.643 0.696 0.864
O 0.174 0.151 0.811
O 0.126 0.647 0.810
O 0.331 0.841 0.192
O 0.368 0.461 0.667
O 0.427 0.626 0.000
O 0.460 0.374 0.999
O 0.709 0.545 0.334
O 0.136 0.399 0.810
O 0.325 0.590 0.186
O 0.362 0.093 0.187
O 0.503 0.244 0.481
O 0.024 0.007 0.521
O 0.476 0.493 0.478
O 0.497 0.993 0.478
O 0.694 0.181 0.852
O 0.711 0.790 0.333
O 0.793 0.959 0.667
O 0.770 0.708 0.670
O 0.116 0.866 0.000
Sr has 9 or 10 O at 2.55–3.08 Å (uncounted ones from 3.08); Eu has 9 or 10 O at 2.51–3.01 Å (uncounted ones from 3.09); Mn has 4 O at 2.13–2.22 Å; Mo has 6 O at 1.92–2.19 Å; Pb has 5 to 7 O at 2.30–2.80 Å (uncounted ones from 2.76); Mo–Mo contacts of 2.43–2.46 Å.
Volume 12.39 Å³/atom. Energy +5.7 meV/atom.

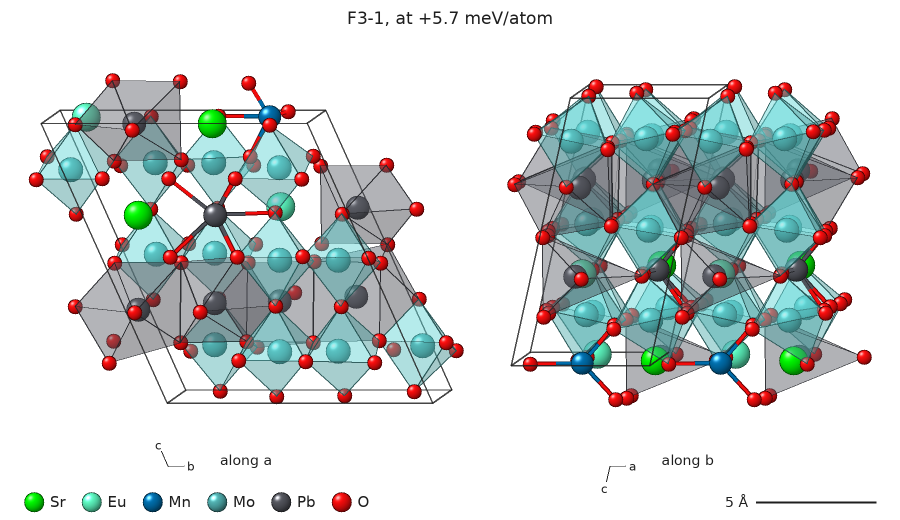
F3-1, at +5.7 meV/atom, seen along a (left) and along b (right), with its conventional cell outlined. Polyhedra are drawn round Mo and Pb where four to nine neighbours enclose it, and the bonds of Sr and Eu are left out.

The special quasirandom structure of F3, relaxed:
P1; a 5.781, b 11.191, c 13.059, α 115.1, β 102.7, γ 90.1
Sr 0.510 0.139 0.003
Sr 0.173 0.520 0.331
Eu 0.006 0.357 0.997
Eu 0.168 0.816 0.338
Mn 0.337 0.018 0.682
Mo 0.083 0.975 0.166
Mo 0.245 0.140 0.500
Mo 0.089 0.195 0.165
Mo 0.251 0.360 0.501
Mo 0.419 0.307 0.835
Mo 0.587 0.471 0.167
Mo 0.416 0.526 0.833
Mo 0.584 0.692 0.169
Mo 0.761 0.640 0.499
Mo 0.921 0.809 0.832
Mo 0.755 0.859 0.502
Mo 0.930 0.027 0.831
Pb 0.819 0.479 0.666
Pb 0.490 0.848 0.001
Pb 0.686 0.313 0.334
Pb 0.356 0.704 0.666
Pb 0.011 0.649 0.999
Pb 0.682 0.022 0.329
Pb 0.814 0.182 0.660
O 0.007 0.733 0.465
O 0.206 0.930 0.861
O 0.166 0.427 0.859
O 0.305 0.570 0.148
O 0.837 0.846 0.187
O 0.325 0.326 0.149
O 0.316 0.820 0.145
O 0.495 0.005 0.536
O 0.953 0.876 0.999
O 0.208 0.043 0.333
O 0.209 0.290 0.333
O 0.291 0.456 0.668
O 0.339 0.072 0.143
O 0.525 0.258 0.520
O 0.506 0.761 0.525
O 0.646 0.910 0.802
O 0.192 0.174 0.853
O 0.655 0.659 0.812
O 0.654 0.150 0.805
O 0.843 0.341 0.184
O 0.284 0.208 0.668
O 0.560 0.374 0.000
O 0.545 0.625 0.002
O 0.606 0.795 0.336
O 0.676 0.407 0.815
O 0.866 0.597 0.195
O 0.825 0.094 0.181
O 0.974 0.241 0.481
O 0.511 0.513 0.522
O 0.971 0.993 0.474
O 0.989 0.488 0.479
O 0.176 0.678 0.859
O 0.614 0.539 0.334
O 0.892 0.709 0.666
O 0.953 0.962 0.665
O 0.953 0.127 0.997
Sr has 9 O at 2.54–2.93 Å; Eu has 8 or 9 O at 2.51–2.96 Å; Mn has 5 O at 2.19–2.50 Å; Mo has 6 O at 1.92–2.22 Å; Pb has 6 to 8 O at 2.37–2.92 Å (uncounted ones from 2.88); Mo–Mo contacts of 2.44–2.47 Å.
Volume 12.37 Å³/atom. Energy +11.3 meV/atom.

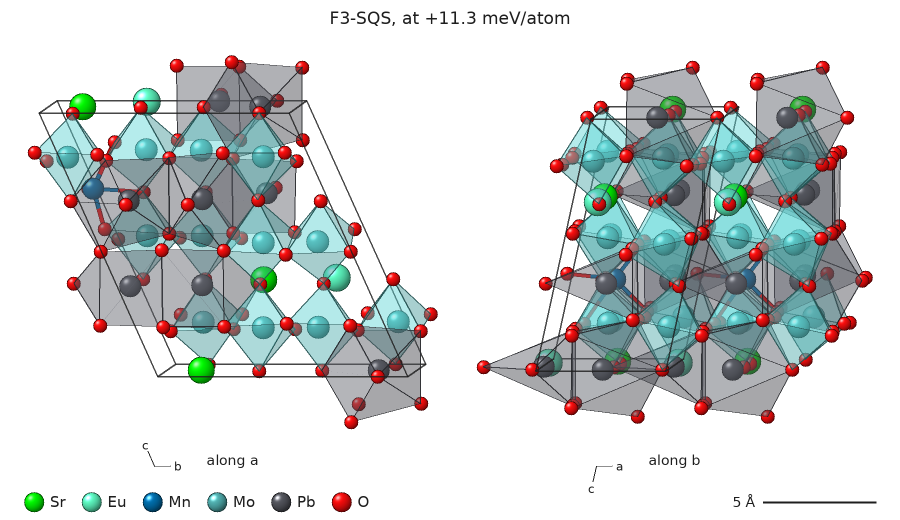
F3-SQS, at +11.3 meV/atom, seen along a (left) and along b (right), with its conventional cell outlined. Polyhedra are drawn round Mo and Pb, and the bonds of Sr and Eu are left out.
